# Charges and bonding: Mn2Si3S9O, polymorph S473

The nominal charges in Mn2Si3S9O are Mn +4, Si +4, S -2 and O -2.

It is one ordered structure, in space group Cm.

Bader's analysis divides space at the surfaces across which the electron density has no gradient, so that each nucleus has a basin. The basins were found in the density of all electrons, rebuilt from the projector-augmented waves, with the weights of Yu and Trinkle in critic2. The smooth valence density was then added up in them, since a grid can't resolve the cusps at the nuclei.

The cell has 15 atoms, and these vectors in Å, which fix the axes x, y and z and all fractional coordinates: a₁ = (0.0000, 3.3567, 0.0000); a₂ = (-0.6792, 0.0000, 6.3335); a₃ = (14.6289, -1.6783, -0.1309). The density is that of r²SCAN+rVV10 in VASP at 600 eV, on a 7×4×2 mesh of k-points, and is tabulated on a grid of 60×108×250 points. A Hubbard U − J of 1.8 eV on the d shell of Mn is added, as calculated in VASP for this composition, chosen within the range tried to match HSE06's moment, and the structure is kept as it was relaxed, without a U and with the relaxation's own spins. The spins are in the lowest collinear order that was found for a cell of 15 atoms, with all parallel.

```
       N       E                     dE             d eps       ncg     rms          rms(c)
DAV:   1     0.909613612751E+03    0.90961E+03   -0.52129E+04 13595   0.166E+03
DAV:   2    -0.666999896680E+02   -0.97631E+03   -0.91710E+03 14815   0.710E+02
DAV:   3    -0.177566927519E+03   -0.11087E+03   -0.10685E+03 16168   0.233E+02
DAV:   4    -0.183418661643E+03   -0.58517E+01   -0.56217E+01 15328   0.455E+01
DAV:   5    -0.183821588374E+03   -0.40293E+00   -0.38192E+00 15776   0.128E+01
DAV:   6    -0.183873343787E+03   -0.51755E-01   -0.49650E-01 15200   0.302E+00    0.335E+01
DAV:   7    -0.144955552373E+03    0.38918E+02   -0.67302E+01 14208   0.128E+02    0.161E+01
DAV:   8    -0.146037960032E+03   -0.10824E+01   -0.67513E+00 15472   0.308E+01    0.121E+01
DAV:   9    -0.146284343174E+03   -0.24638E+00   -0.30987E+00 15288   0.216E+01    0.551E+00
DAV:  10    -0.146381382928E+03   -0.97040E-01   -0.53018E-01 14072   0.608E+00    0.347E+00
DAV:  11    -0.146415711587E+03   -0.34329E-01   -0.20955E-01 14816   0.928E+00    0.108E+00
DAV:  12    -0.146435018754E+03   -0.19307E-01   -0.61564E-02 14600   0.295E+00    0.490E-01
DAV:  13    -0.146434383129E+03    0.63563E-03   -0.93501E-03 15368   0.133E+00    0.339E-01
DAV:  14    -0.146434620068E+03   -0.23694E-03   -0.54095E-03 14400   0.786E-01    0.132E-01
DAV:  15    -0.146434677217E+03   -0.57150E-04   -0.85965E-04 15376   0.273E-01    0.821E-02
DAV:  16    -0.146434678286E+03   -0.10689E-05   -0.39539E-04 15240   0.221E-01    0.432E-02
DAV:  17    -0.146434661483E+03    0.16804E-04   -0.13460E-04 13904   0.165E-01    0.251E-02
DAV:  18    -0.146434653367E+03    0.81155E-05   -0.77949E-05 13568   0.925E-02    0.142E-02
DAV:  19    -0.146434650796E+03    0.25710E-05   -0.14121E-05  8064   0.757E-02
   1 F= -.14643465E+03 E0= -.14643393E+03  d E =-.143456E-02  mag=     8.2854
```

This is critic2's table, with the atoms in order of atomic number. Volumes are in bohr³, each of 0.14818 Å³. The last column has the valence electrons in each basin, and the columns cp, ncp and mult, which label the sites, aren't used. Nor are Pop and Lap, the sums of the whole density and its Laplacian, which the cusps spoil.

```
* Integrated atomic properties
# Integrable properties 1 to 4
# Id   cp   ncp   Name  Z   mult     Volume            Pop             Lap          electrons
  1    1    1      O    8   --   1.21927286E+02  9.67694764E+00 -6.53252504E-02  7.63405589E+00
  2    2    2      Si   14  --   4.16063872E+01  1.14606949E+01  7.77387217E-02  1.44836410E+00
  3    3    3      Si   14  --   3.57584839E+01  1.12526654E+01  4.53392845E-03  1.24098274E+00
  4    4    4      Si   14  --   3.52652512E+01  1.09806633E+01  2.14990595E-02  1.22335333E+00
  5    5    5      S    16  --   2.16160565E+02  1.70912663E+01 -7.04953593E-03  7.29879023E+00
  6    6    6      S    16  --   1.95285249E+02  1.71014541E+01 -4.55480174E-02  7.26983993E+00
  7    7    7      S    16  --   1.92381914E+02  1.72113803E+01 -2.02139231E-03  7.31001712E+00
  8    8    8      S    16  --   1.45457547E+02  1.65735852E+01  8.93902218E-02  6.43261599E+00
  9    9    9      S    16  --   1.81595241E+02  1.72967814E+01  7.22528135E-02  7.17878486E+00
  10   10   10     S    16  --   1.98643865E+02  1.82748625E+01 -3.02860806E-01  7.12815757E+00
  11   11   11     S    16  --   1.76390250E+02  1.66596987E+01  2.66729176E-01  6.88254269E+00
  12   12   12     S    16  --   2.34953297E+02  1.73242299E+01 -1.97269674E-01  7.28766056E+00
  13   13   13     S    16  --   1.73660107E+02  1.76302466E+01  1.26789482E-01  6.29978793E+00
  14   14   14     Mn   25  --   7.30817970E+01  2.28700121E+01 -1.08631927E-01  1.37003129E+01
  15   15   15     Mn   25  --   7.45676845E+01  2.30163322E+01  6.97731997E-02  1.36647335E+01
------------------------------------------------------------------------------------------------
  Sum                            2.09673492E+03  2.44420820E+02  4.21537805E-13  1.01999999E+02
```

critic2 took 4.0 s, reading the grids included, with 16 threads (AMD EPYC).

The basins hold 102.000 of the cell's 102 valence electrons, and fill 310.70 of its 310.70 Å³. An atom's charge is the valence count that the calculation gives it, less the electrons N in its basin. Its radius is that of a sphere of the basin's volume.

The moments are sums of VASP's spin density in soft-edged spheres round the atoms, as large as can be without overlapping (radii Mn 1.06 Å). They miss the spin between the spheres, so they can lie below VASP's projected moments.

| Site | Atoms | Fractional position | Valence | N | Charge (e) | Volume (Å³) | Radius (Å) | Moment in a sphere (μB) |
| --- | --- | --- | --- | --- | --- | --- | --- | --- |
| Mn1 | 1 | 0.493 0.812 0.987 | 15 | 13.700 | +1.300 | 10.83 | 1.37 | +4.01 |
| Mn2 | 1 | 0.094 0.626 0.188 | 15 | 13.665 | +1.335 | 11.05 | 1.38 | +3.82 |
| Si1 | 1 | 0.905 0.983 0.809 | 4 | 1.448 | +2.552 | 6.17 | 1.14 | 0.00 |
| Si2 | 1 | 0.706 0.780 0.412 | 4 | 1.241 | +2.759 | 5.30 | 1.08 | 0.00 |
| Si3 | 1 | 0.805 0.633 0.610 | 4 | 1.223 | +2.777 | 5.23 | 1.08 | 0.00 |
| S1 | 1 | 0.325 0.456 0.649 | 6 | 7.299 | -1.299 | 32.03 | 1.97 | 0.00 |
| S2 | 1 | 0.429 0.178 0.858 | 6 | 7.270 | -1.270 | 28.94 | 1.90 | +0.02 |
| S3 | 1 | 0.832 0.957 0.663 | 6 | 7.310 | -1.310 | 28.51 | 1.90 | 0.00 |
| S4 | 1 | 0.030 0.039 0.061 | 6 | 6.433 | -0.433 | 21.55 | 1.73 | -0.09 |
| S5 | 1 | 0.935 0.697 0.869 | 6 | 7.179 | -1.179 | 26.91 | 1.86 | -0.01 |
| S6 | 1 | 0.648 0.546 0.296 | 6 | 7.128 | -1.128 | 29.44 | 1.92 | -0.04 |
| S7 | 1 | 0.541 0.526 0.081 | 6 | 6.883 | -0.883 | 26.14 | 1.84 | -0.09 |
| S8 | 1 | 0.210 0.991 0.419 | 6 | 7.288 | -1.288 | 34.82 | 2.03 | +0.01 |
| S9 | 1 | 0.098 0.009 0.196 | 6 | 6.300 | -0.300 | 25.73 | 1.83 | -0.02 |
| O | 1 | 0.750 0.641 0.499 | 6 | 7.634 | -1.634 | 18.07 | 1.63 | 0.00 |

For an error bar the charges were found again in r²SCAN+U with lighter settings: 500 eV, a 3×2×1 mesh, a grid of 48×90×216 points and no rVV10.

```
* Integrated atomic properties
# Integrable properties 1 to 4
# Id   cp   ncp   Name  Z   mult     Volume            Pop             Lap          electrons
  1    1    1      O    8   --   1.22718518E+02  9.71930900E+00  5.52876496E-01  7.63326159E+00
  2    2    2      Si   14  --   4.16377963E+01  1.10986420E+01  4.28475645E-01  1.44835893E+00
  3    3    3      Si   14  --   3.56168995E+01  1.20726758E+01  1.35377264E-01  1.24014597E+00
  4    4    4      Si   14  --   3.51529707E+01  1.12826173E+01 -2.85519367E-01  1.22239117E+00
  5    5    5      S    16  --   2.15956247E+02  1.71729058E+01 -2.69498097E-01  7.30347859E+00
  6    6    6      S    16  --   1.95275178E+02  1.69557204E+01 -2.69340969E-01  7.27541173E+00
  7    7    7      S    16  --   1.92386035E+02  1.79650720E+01 -4.19622936E-01  7.30684608E+00
  8    8    8      S    16  --   1.45788678E+02  1.59655818E+01  2.28104573E-01  6.44026248E+00
  9    9    9      S    16  --   1.81567496E+02  1.72657363E+01  1.20308909E-01  7.17749046E+00
  10   10   10     S    16  --   1.98568360E+02  1.85890870E+01 -2.69779685E-01  7.12815193E+00
  11   11   11     S    16  --   1.76523647E+02  1.66073887E+01  5.27139010E-02  6.88627690E+00
  12   12   12     S    16  --   2.34944645E+02  1.71774265E+01 -2.78635597E-02  7.29458120E+00
  13   13   13     S    16  --   1.73384050E+02  1.60427373E+01 -8.70877859E-02  6.28115574E+00
  14   14   14     Mn   25  --   7.29135138E+01  2.43259189E+01  1.72771669E-01  1.36979528E+01
  15   15   15     Mn   25  --   7.43008899E+01  2.24415369E+01 -6.19160567E-02  1.36642346E+01
------------------------------------------------------------------------------------------------
  Sum                            2.09673492E+03  2.44682356E+02  1.75056497E-12  1.02000000E+02
```

critic2 took 2.9 s, reading the grids included, with 16 threads (AMD EPYC).

The error bar is the size of the change in each element's mean. It covers the settings, but neither the functional nor the choice of how to divide space.

| Element | First run (e) | Lighter settings (e) | ± |
| --- | --- | --- | --- |
| Mn | +1.317 | +1.319 | 0.001 |
| Si | +2.696 | +2.696 | 0.001 |
| S | -1.010 | -1.010 | 0.001 |
| O | -1.634 | -1.633 | 0.001 |

Hirshfeld's rule divides space otherwise. It shares the density at each point among the atoms in proportion to their free, neutral densities, and usually gives smaller charges. Here it was applied to the smooth valence density of the first run.

```
* Integrated atomic properties
# Integrable properties 1 to 4
# Id   cp   ncp   Name  Z   mult     Volume            Pop             Lap          electrons
  1    1    1      O    8   --   6.58529111E+01  8.31844290E+00 -2.98059667E+00  6.25517121E+00
  2    2    2      Si   14  --   1.22525177E+02  1.37873911E+01  1.87322494E+00  3.78325778E+00
  3    3    3      Si   14  --   1.37572218E+02  1.37040970E+01  2.89673111E+00  3.70742981E+00
  4    4    4      Si   14  --   1.37442243E+02  1.34529233E+01  2.90825763E+00  3.71036184E+00
  5    5    5      S    16  --   1.65417528E+02  1.59049714E+01 -9.35775667E-01  6.10949948E+00
  6    6    6      S    16  --   1.52175486E+02  1.59256442E+01 -9.96592237E-01  6.09190098E+00
  7    7    7      S    16  --   1.49944129E+02  1.60167581E+01 -9.55238957E-01  6.11202873E+00
  8    8    8      S    16  --   1.30158435E+02  1.61451242E+01 -3.41922363E-01  6.01488270E+00
  9    9    9      S    16  --   1.42175518E+02  1.62442503E+01 -8.51555748E-01  6.13316284E+00
  10   10   10     S    16  --   1.54719618E+02  1.72526549E+01 -7.93703145E-01  6.11460116E+00
  11   11   11     S    16  --   1.40911195E+02  1.59289739E+01 -5.57013781E-01  6.16888811E+00
  12   12   12     S    16  --   1.83088031E+02  1.61364109E+01 -9.65781112E-01  6.09716505E+00
  13   13   13     S    16  --   1.56376959E+02  1.73805810E+01 -3.35689967E-01  6.05550166E+00
  14   14   14     Mn   25  --   1.26400190E+02  2.40281978E+01  1.03952345E+00  1.48316529E+01
  15   15   15     Mn   25  --   1.31975285E+02  2.41943994E+01  9.96132519E-01  1.48144950E+01
------------------------------------------------------------------------------------------------
  Sum                            2.09673492E+03  2.44420820E+02 -5.57554003E-13  1.01999999E+02
```

critic2 took 7.8 s, reading the grids included, with 16 threads (AMD EPYC).

| Element | Valence | Mean N | Hirshfeld charge (e) | Bader charge (e) |
| --- | --- | --- | --- | --- |
| Mn | 15 | 14.823 | +0.177 | +1.317 |
| Si | 4 | 3.734 | +0.266 | +2.696 |
| S | 6 | 6.100 | -0.100 | -1.010 |
| O | 6 | 6.255 | -0.255 | -1.634 |

The nominal charges are oxidation states that were assumed with the composition, and not calculated, so they need not be this structure's. Against them the mean Bader charges are Mn +1.32 for +4 (33%), Si +2.70 for +4 (67%), S -1.01 for -2 (50%) and O -1.63 for -2 (82%).

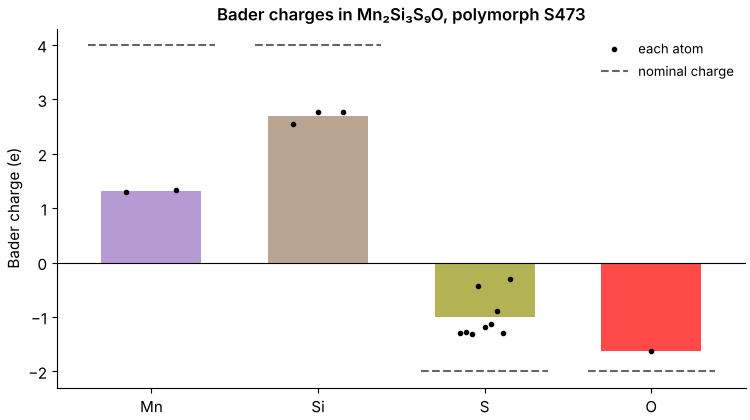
The Bader charge of each atom (dots) and each element's mean (bars), with the assumed nominal charges (dashed).

Neighbours are pairs with no third atom in the sphere that they span, and within 1.2 times either atom's nearest distance, with each distance scaled by the two covalent radii. A contact with under a fifth of the density of the densest one between the same elements is left out, as is one whose line dips twice. Along each pair's straight line the density of all electrons was interpolated, and its least value found. That lies close to the bond critical point of an unbent bond. It is low where closed shells touch, and higher where electrons are shared. Its place divides the distance into two radii.

| Pair | Distance (Å) | In the cell | Least density (e/Å³) | First radius (Å) | Second radius (Å) |
| --- | --- | --- | --- | --- | --- |
| S4–S9 | 2.005 | 1 | 1.101 | 1.02 | 0.98 |
| Si3–O | 1.627 | 1 | 1.028 | 0.68 | 0.94 |
| Si2–O | 1.628 | 1 | 1.025 | 0.68 | 0.94 |
| Si1–S5 | 2.110 | 1 | 0.737 | 0.78 | 1.33 |
| Si3–S3 | 2.119 | 1 | 0.716 | 0.76 | 1.36 |
| Si2–S6 | 2.124 | 1 | 0.731 | 0.76 | 1.36 |
| Si1–S3 | 2.125 | 1 | 0.709 | 0.77 | 1.36 |
| Si3–S1 | 2.137 | 2 | 0.707 | 0.77 | 1.37 |
| Si2–S8 | 2.148 | 2 | 0.693 | 0.77 | 1.37 |
| Si1–S2 | 2.163 | 2 | 0.672 | 0.78 | 1.38 |
| Mn2–S7 | 2.332 | 2 | 0.525 | 1.07 | 1.26 |
| Mn1–S4 | 2.394 | 2 | 0.463 | 1.08 | 1.32 |
| Mn2–S6 | 2.399 | 2 | 0.441 | 1.08 | 1.32 |
| Mn1–S7 | 2.415 | 1 | 0.429 | 1.09 | 1.33 |
| Mn2–S9 | 2.430 | 1 | 0.431 | 1.09 | 1.34 |
| Mn1–S5 | 2.452 | 2 | 0.400 | 1.10 | 1.35 |

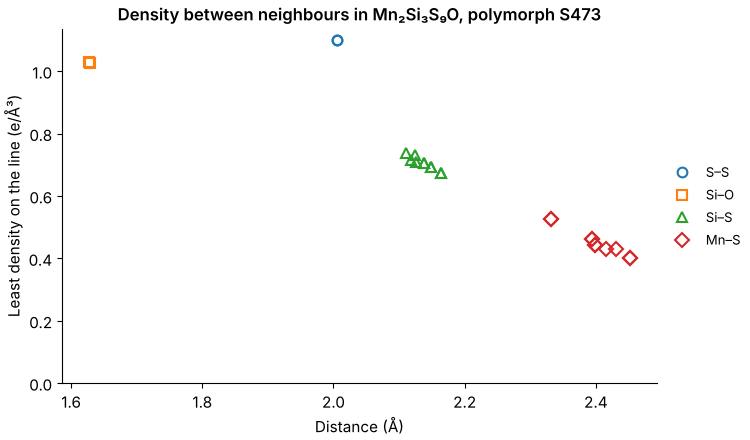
The least electron density on the straight line between each pair of neighbours, against their distance.

This is the density in e/Å³ along the densest contact of each pair of elements, against the share of the way from the first atom to the second.

| Share | S–S, 2.01 Å | Si–O, 1.63 Å | Si–S, 2.11 Å | Mn–S, 2.33 Å |
| --- | --- | --- | --- | --- |
| 0.15 | 16.8 | 35 | 16 | 17.3 |
| 0.20 | 4.37 | 14.4 | 4.73 | 9.08 |
| 0.25 | 1.87 | 5.68 | 1.62 | 4.02 |
| 0.30 | 1.42 | 2.41 | 0.876 | 1.79 |
| 0.35 | 1.29 | 1.32 | 0.741 | 0.919 |
| 0.40 | 1.2 | 1.04 | 0.751 | 0.605 |
| 0.45 | 1.13 | 1.07 | 0.799 | 0.526 |
| 0.50 | 1.1 | 1.25 | 0.874 | 0.557 |
| 0.55 | 1.11 | 1.56 | 0.976 | 0.655 |
| 0.60 | 1.16 | 2 | 1.1 | 0.805 |
| 0.65 | 1.23 | 2.62 | 1.24 | 0.996 |
| 0.70 | 1.35 | 3.48 | 1.39 | 1.21 |
| 0.75 | 1.81 | 4.59 | 1.69 | 1.45 |
| 0.80 | 4.34 | 5.92 | 3.46 | 2.31 |
| 0.85 | 16.8 | 8.1 | 13.4 | 8.39 |

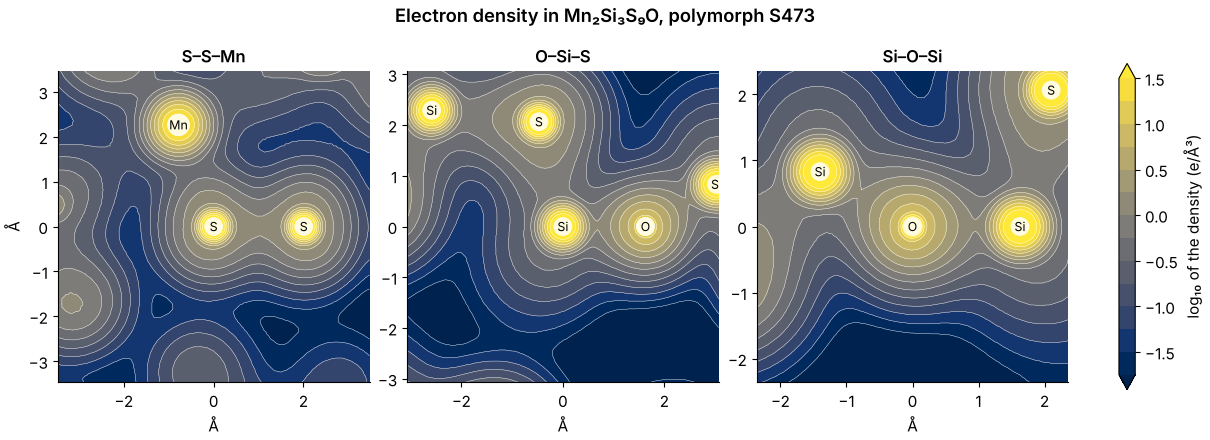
The density of all electrons in planes through S–S–Mn, O–Si–S and Si–O–Si, with contours a quarter of a decade apart. Atoms within 0.35 Å of a plane are labelled.

The electron localisation function, ELF, is near 1 where electrons pair, 0.5 in a uniform gas, and near 0 between closed shells. It was found from the smooth valence orbitals, as the mean of the two spins', on a grid of 20×40×90 points, so it is only qualitative near a nucleus, and means nothing inside the cores. These are its values along the same lines.

| Share | S–S | Si–O | Si–S | Mn–S |
| --- | --- | --- | --- | --- |
| 0.25 | 0.57 | 0.29 | 0.69 | 0.60 |
| 0.30 | 0.72 | 0.47 | 0.82 | 0.39 |
| 0.35 | 0.80 | 0.63 | 0.87 | 0.21 |
| 0.40 | 0.82 | 0.74 | 0.89 | 0.19 |
| 0.45 | 0.82 | 0.80 | 0.90 | 0.36 |
| 0.50 | 0.82 | 0.83 | 0.89 | 0.61 |
| 0.55 | 0.81 | 0.85 | 0.88 | 0.78 |
| 0.60 | 0.79 | 0.86 | 0.86 | 0.85 |
| 0.65 | 0.74 | 0.85 | 0.83 | 0.87 |
| 0.70 | 0.65 | 0.81 | 0.77 | 0.84 |
| 0.75 | 0.48 | 0.75 | 0.63 | 0.77 |

| Pair | Mean ELF where the density is least |
| --- | --- |
| S–S | 0.82 |
| Si–O | 0.77 |
| Si–S | 0.89 |
| Mn–S | 0.35 |

Only the outer shell of Si counts in this ELF, which raises it beside that element even where a bond is ionic. A high value there doesn't show covalent bonding.

Its maxima above 0.6 that lie over 0.45 Å from every nucleus mark bonding pairs, lone pairs, or the closed outer shell of an anion or a cation. One this close to a heavy atom can lie inside its core. In a void with almost no density the function is unreliable. Those over 0.5 Å beyond the nearest atom's covalent radius aren't listed. This is the highest beside each site.

| Nearest site | ELF | Fractional position | Distance (Å) | Next nearest | Its distance (Å) |
| --- | --- | --- | --- | --- | --- |
| S4 | 0.95 | 0.050 0.175 0.056 | 0.88 | S9 | 2.42 |
| S9 | 0.94 | 0.150 0.125 0.222 | 0.80 | S4 | 2.36 |
| S8 | 0.94 | 0.200 0.075 0.378 | 0.85 | Si2 | 2.59 |
| S1 | 0.94 | 0.350 0.425 0.700 | 0.79 | Si3 | 2.59 |
| S2 | 0.94 | 0.400 0.300 0.844 | 0.83 | Si1 | 2.59 |
| S6 | 0.94 | 0.650 0.425 0.311 | 0.83 | Si2 | 2.55 |
| S3 | 0.93 | 0.000 0.025 0.644 | 0.80 | Si1 | 2.53 |
| S5 | 0.93 | 0.900 0.575 0.833 | 0.89 | Si1 | 2.66 |
| S7 | 0.92 | 0.550 0.400 0.056 | 0.85 | Mn2 | 2.79 |
| Si2 | 0.91 | 0.700 0.675 0.367 | 0.89 | S6 | 1.24 |
| Si3 | 0.91 | 0.600 0.550 0.622 | 0.92 | S1 | 1.23 |
| Si1 | 0.90 | 0.150 0.075 0.833 | 1.02 | S2 | 1.15 |
| O | 0.87 | 0.750 0.550 0.489 | 0.59 | Si3 | 1.79 |
| Mn1 | 0.71 | 0.500 0.750 0.967 | 0.47 | S5 | 2.16 |
| Mn2 | 0.71 | 0.100 0.550 0.189 | 0.48 | S7 | 2.28 |

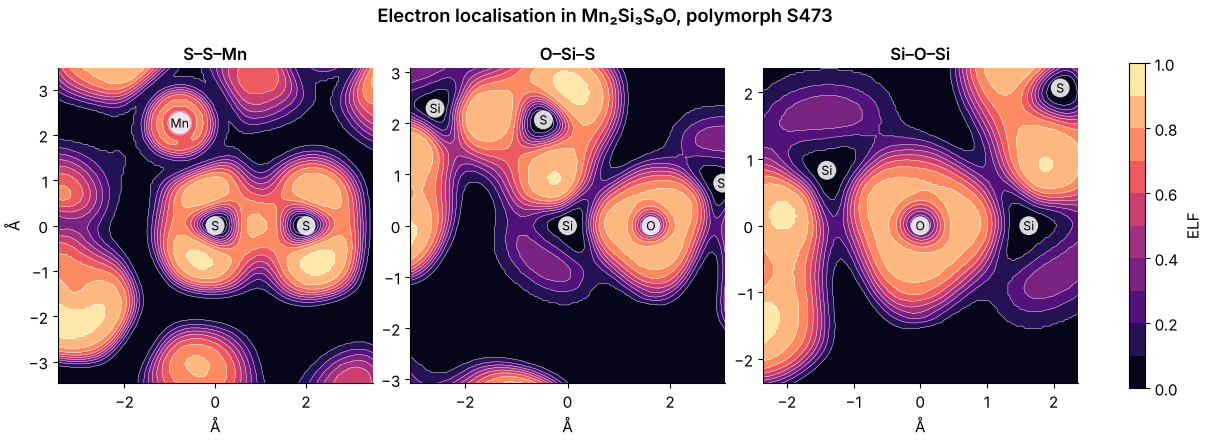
The electron localisation function of the valence electrons in planes through S–S–Mn, O–Si–S and Si–O–Si. Atoms within 0.35 Å of a plane are labelled, and values inside their cores mean nothing. Any specks or ragged edges where the density is low are numerical noise.

VASP averages an electron's electrostatic energy in the smooth density over a small sphere round each nucleus. Between atoms of one element, a lower energy tends to bind the core electrons more tightly. It isn't a core level, which also feels exchange and correlation, and the true shape of the atom's own shells inside its sphere. So calculated core levels can split by more or less. These are VASP's values in eV, with the atoms in order of atomic number.

```
 average (electrostatic) potential at core
       1-121.2071       2 -89.2929       3 -89.3716       4 -89.3413       5-140.3200
       6-140.4778       7-140.2214       8-140.8686       9-140.0905      10-140.2018
      11-139.6700      12-140.4528      13-140.4080      14 -95.1233      15 -95.4062
```

| Site | Energy at the core (eV) | Below the element's mean (eV) | Madelung potential of the Bader charges (V) | Of the nominal charges (V) |
| --- | --- | --- | --- | --- |
| Mn1 | -95.123 | -0.14 | -10.47 | -28.80 |
| Mn2 | -95.406 | +0.14 | -12.05 | -35.28 |
| Si1 | -89.293 | -0.04 | -20.28 | -27.77 |
| Si2 | -89.372 | +0.04 | -25.18 | -37.80 |
| Si3 | -89.341 | +0.01 | -25.20 | -34.44 |
| S1 | -140.320 | +0.02 | +14.58 | +23.37 |
| S2 | -140.478 | +0.18 | +14.06 | +25.57 |
| S3 | -140.221 | -0.08 | +16.41 | +26.69 |
| S4 | -140.869 | +0.57 | +3.67 | +13.16 |
| S5 | -140.090 | -0.21 | +13.76 | +30.61 |
| S6 | -140.202 | -0.10 | +12.68 | +21.82 |
| S7 | -139.670 | -0.63 | +7.52 | +21.41 |
| S8 | -140.453 | +0.15 | +14.63 | +19.15 |
| S9 | -140.408 | +0.11 | +1.38 | +5.92 |
| O | -121.207 | 0.00 | +27.39 | +36.75 |

The Madelung potentials are Ewald sums over point charges at the other nuclei. A higher one binds electrons more tightly, but it leaves out the atom's own charge and the shapes of its neighbours, so it need not follow small shifts. Their energy, E = ½ Σ qV, is -12.73 eV per atom with the Bader charges and -36.84 with the nominal ones.
